# Charges and bonding: CsRbAgBrF2, polymorph F1

The nominal charges in CsRbAgBrF2 are Cs +1, Rb +1, Ag +1, Br -1 and F -1.

Values are for ordering S1 (Pmmn) alone. It stands for 97% of this polymorph's weight at 300 K, which includes any orderings that have no DFT of their own.

Bader's analysis divides space at the surfaces across which the electron density has no gradient, so that each nucleus has a basin. The basins were found in the density of all electrons, rebuilt from the projector-augmented waves, with the weights of Yu and Trinkle in critic2. The smooth valence density was then added up in them, since a grid can't resolve the cusps at the nuclei.

The cell has 12 atoms, and these vectors in Å, which fix the axes x, y and z and all fractional coordinates: a₁ = (4.3463, 0.0000, 0.0000); a₂ = (0.0000, 6.5777, 0.0000); a₃ = (0.0000, 0.0000, 10.4573). The density is that of r²SCAN+rVV10 in VASP at 600 eV, on a 5×4×3 mesh of k-points, and is tabulated on a grid of 64×96×150 points.

```
       N       E                     dE             d eps       ncg     rms          rms(c)
DAV:   1    -0.184312208661E+03   -0.18431E+03   -0.55063E+00  4008   0.218E+01    0.846E+00
DAV:   2    -0.184199247379E+03    0.11296E+00   -0.10487E+00  4024   0.804E+00    0.229E+00
DAV:   3    -0.184105468622E+03    0.93779E-01   -0.17931E-01  4376   0.395E+00    0.246E+00
DAV:   4    -0.184037951096E+03    0.67518E-01   -0.12597E-01  4448   0.344E+00    0.254E+00
DAV:   5    -0.184024641214E+03    0.13310E-01   -0.43281E-02  4048   0.151E+00    0.848E-01
DAV:   6    -0.184023249553E+03    0.13917E-02   -0.55758E-03  4448   0.700E-01    0.706E-01
DAV:   7    -0.184020168195E+03    0.30814E-02   -0.90404E-03  3880   0.855E-01    0.743E-01
DAV:   8    -0.184020434561E+03   -0.26637E-03   -0.19053E-03  3792   0.260E-01    0.390E-01
DAV:   9    -0.184020483644E+03   -0.49083E-04   -0.30706E-04  4400   0.126E-01    0.140E-01
DAV:  10    -0.184020502958E+03   -0.19314E-04   -0.56637E-05  4072   0.550E-02    0.329E-02
DAV:  11    -0.184020505061E+03   -0.21025E-05   -0.67386E-06  2168   0.419E-02
   1 F= -.18402051E+03 E0= -.18402051E+03  d E =-.853291E-52
```

This is critic2's table, with the atoms in order of atomic number. Volumes are in bohr³, each of 0.14818 Å³. The last column has the valence electrons in each basin, and the columns cp, ncp and mult, which label the sites, aren't used. Nor are Pop and Lap, the sums of the whole density and its Laplacian, which the cusps spoil.

```
* Integrated atomic properties
# Integrable properties 1 to 4
# Id   cp   ncp   Name  Z   mult     Volume            Pop             Lap          electrons
  1    1    1      F    9   --   1.11460018E+02  9.93239811E+00 -6.76346894E-03  7.84020507E+00
  2    2    1      F    9   --   1.11460018E+02  9.93239811E+00 -6.76346873E-03  7.84020507E+00
  3    3    1      F    9   --   1.11460018E+02  9.93239811E+00 -6.76346874E-03  7.84020507E+00
  4    4    1      F    9   --   1.11460018E+02  9.93239811E+00 -6.76346866E-03  7.84020507E+00
  5    5    2      Br   35  --   2.29007426E+02  4.51215958E+01  1.02378883E+00  7.59364467E+00
  6    6    2      Br   35  --   2.29007426E+02  4.51215958E+01  1.02378883E+00  7.59364467E+00
  7    7    3      Rb   37  --   1.72607093E+02  3.61193644E+01 -8.18223123E-01  8.12713403E+00
  8    8    3      Rb   37  --   1.72607093E+02  3.61193644E+01 -8.18223123E-01  8.12713403E+00
  9    9    4      Ag   47  --   1.46503475E+02  4.69098716E+01  2.52535444E-01  1.84672301E+01
  10   10   4      Ag   47  --   1.46503475E+02  4.69098716E+01  2.52535444E-01  1.84672301E+01
  11   11   5      Cs   55  --   2.37712457E+02  5.43128847E+01 -4.44574215E-01  8.13157802E+00
  12   12   5      Cs   55  --   2.37712457E+02  5.43128847E+01 -4.44574216E-01  8.13157802E+00
------------------------------------------------------------------------------------------------
  Sum                            2.01750097E+03  4.04657025E+02  4.89079888E-11  1.15999994E+02
```

The basins hold 116.000 of the cell's 116 valence electrons, and fill 298.96 of its 298.96 Å³. An atom's charge is the valence count that the calculation gives it, less the electrons N in its basin. Its radius is that of a sphere of the basin's volume.

| Site | Atoms | Fractional position | Valence | N | Charge (e) | Volume (Å³) | Radius (Å) |
| --- | --- | --- | --- | --- | --- | --- | --- |
| Cs | 2 | 0.000 0.000 0.775 | 9 | 8.132 | +0.868 | 35.23 | 2.03 |
| Rb | 2 | 0.000 0.500 0.558 | 9 | 8.127 | +0.873 | 25.58 | 1.83 |
| Ag | 2 | 0.000 0.000 0.189 | 19 | 18.467 | +0.533 | 21.71 | 1.73 |
| Br | 2 | 0.000 0.500 0.948 | 7 | 7.594 | -0.594 | 33.94 | 2.01 |
| F | 4 | 0.000 0.757 0.353 | 7 | 7.840 | -0.840 | 16.52 | 1.58 |

For an error bar the charges were found again in r²SCAN with lighter settings: 500 eV, a 3×2×1 mesh, a grid of 54×80×128 points and no rVV10.

```
* Integrated atomic properties
# Integrable properties 1 to 4
# Id   cp   ncp   Name  Z   mult     Volume            Pop             Lap          electrons
  1    1    1      F    9   --   1.11152115E+02  9.84483231E+00  1.52807850E-01  7.84037175E+00
  2    2    1      F    9   --   1.11152115E+02  9.84483231E+00  1.52807850E-01  7.84037175E+00
  3    3    1      F    9   --   1.11152115E+02  9.84483231E+00  1.52807851E-01  7.84037175E+00
  4    4    1      F    9   --   1.11152115E+02  9.84483231E+00  1.52807850E-01  7.84037175E+00
  5    5    2      Br   35  --   2.28995048E+02  3.61274107E+01 -7.14926497E-01  7.59874478E+00
  6    6    2      Br   35  --   2.28995048E+02  3.61274107E+01 -7.14926496E-01  7.59874478E+00
  7    7    3      Rb   37  --   1.73190460E+02  3.55982479E+01  2.79458645E-01  8.12858412E+00
  8    8    3      Rb   37  --   1.73190460E+02  3.55982479E+01  2.79458645E-01  8.12858412E+00
  9    9    4      Ag   47  --   1.46522072E+02  6.73936251E+01 -3.10561295E-01  1.84612316E+01
  10   10   4      Ag   47  --   1.46522072E+02  6.73936251E+01 -3.10561295E-01  1.84612316E+01
  11   11   5      Cs   55  --   2.37738677E+02  5.77912113E+01  4.40413445E-01  8.13070251E+00
  12   12   5      Cs   55  --   2.37738677E+02  5.77912113E+01  4.40413447E-01  8.13070251E+00
------------------------------------------------------------------------------------------------
  Sum                            2.01750097E+03  4.33200319E+02 -3.08110204E-11  1.16000013E+02
```

critic2 took 1.6 s, reading the grids included, with 16 threads (AMD EPYC).

Then they were found with those settings in the hybrid HSE06.

```
       N       E                     dE             d eps       ncg     rms          rms(c)
DAV:   1    -0.507657570216E+02   -0.50766E+02   -0.12445E+00   676   0.956E+00    0.174E+01
DAV:   2    -0.507896933759E+02   -0.23936E-01   -0.18759E-01   864   0.277E+00    0.154E+01
DAV:   3    -0.507898388689E+02   -0.14549E-03   -0.13193E-02   892   0.946E-01    0.121E+01
DAV:   4    -0.507888892683E+02    0.94960E-03   -0.40649E-03   704   0.601E-01    0.921E+00
DAV:   5    -0.507885514647E+02    0.33780E-03   -0.87571E-04   452   0.293E-01    0.704E+00
DAV:   6    -0.507884415101E+02    0.10995E-03   -0.90665E-04   412   0.181E-01    0.534E+00
DAV:   7    -0.507884004458E+02    0.41064E-04   -0.22572E-04   308   0.148E-01    0.408E+00
DAV:   8    -0.507883865280E+02    0.13918E-04   -0.17309E-04   320   0.137E-01    0.312E+00
DAV:   9    -0.507883887970E+02   -0.22690E-05   -0.13830E-04   288   0.121E-01    0.239E+00
DAV:  10    -0.507883986932E+02   -0.98962E-05   -0.10796E-04   280   0.111E-01    0.184E+00
DAV:  11    -0.507884097657E+02   -0.11072E-04   -0.78951E-05   272   0.907E-02    0.141E+00
DAV:  12    -0.507884193219E+02   -0.95562E-05   -0.55680E-05   272   0.826E-02    0.108E+00
DAV:  13    -0.507884271050E+02   -0.77830E-05   -0.40479E-05   272   0.653E-02    0.834E-01
DAV:  14    -0.507884331650E+02   -0.60600E-05   -0.28878E-05   272   0.588E-02
   1 F= -.50788433E+02 E0= -.50788433E+02  d E =-.115109E-59
```

```
* Integrated atomic properties
# Integrable properties 1 to 4
# Id   cp   ncp   Name  Z   mult     Volume            Pop             Lap          electrons
  1    1    1      F    9   --   1.11360219E+02  9.85516947E+00  1.04947772E-01  7.85046509E+00
  2    2    1      F    9   --   1.11360219E+02  9.85516946E+00  1.04947802E-01  7.85046509E+00
  3    3    1      F    9   --   1.11360219E+02  9.85516949E+00  1.04947950E-01  7.85046508E+00
  4    4    1      F    9   --   1.11360219E+02  9.85516950E+00  1.04948108E-01  7.85046508E+00
  5    5    2      Br   35  --   2.29774935E+02  3.61279214E+01 -7.23457454E-01  7.59915388E+00
  6    6    2      Br   35  --   2.29774936E+02  3.61279214E+01 -7.23456989E-01  7.59915388E+00
  7    7    3      Rb   37  --   1.73346378E+02  3.55918031E+01  2.94437025E-01  8.12204785E+00
  8    8    3      Rb   37  --   1.73346376E+02  3.55918015E+01  2.94436419E-01  8.12204787E+00
  9    9    4      Ag   47  --   1.45375207E+02  6.73854641E+01 -3.28075567E-01  1.84534847E+01
  10   10   4      Ag   47  --   1.45375206E+02  6.73854639E+01 -3.28075566E-01  1.84534846E+01
  11   11   5      Cs   55  --   2.37533528E+02  5.77848714E+01  5.47200212E-01  8.12438991E+00
  12   12   5      Cs   55  --   2.37533530E+02  5.77848714E+01  5.47200289E-01  8.12438992E+00
------------------------------------------------------------------------------------------------
  Sum                            2.01750097E+03  4.33200796E+02  1.36337608E-11  1.16000013E+02
```

The error bar is the root of the sum of the squares of the two changes in each element's mean. It covers the settings and the choice between these two functionals, and not the choice of how to divide space.

| Element | First run (e) | Lighter settings (e) | HSE06 (e) | ± |
| --- | --- | --- | --- | --- |
| Cs | +0.868 | +0.869 | +0.876 | 0.006 |
| Rb | +0.873 | +0.871 | +0.878 | 0.007 |
| Ag | +0.533 | +0.539 | +0.547 | 0.010 |
| Br | -0.594 | -0.599 | -0.599 | 0.005 |
| F | -0.840 | -0.840 | -0.851 | 0.010 |

Hirshfeld's rule divides space otherwise. It shares the density at each point among the atoms in proportion to their free, neutral densities, and usually gives smaller charges. Here it was applied to the smooth valence density of the first run.

```
* Integrated atomic properties
# Integrable properties 1 to 4
# Id   cp   ncp   Name  Z   mult     Volume            Pop             Lap          electrons
  1    1    1      F    9   --   7.14148735E+01  9.46671542E+00 -1.87273206E+00  7.37439109E+00
  2    2    1      F    9   --   7.14148735E+01  9.46671542E+00 -1.87273206E+00  7.37439109E+00
  3    3    1      F    9   --   7.14148735E+01  9.46671542E+00 -1.87273206E+00  7.37439109E+00
  4    4    1      F    9   --   7.14148735E+01  9.46671542E+00 -1.87273206E+00  7.37439109E+00
  5    5    2      Br   35  --   1.85388676E+02  4.46586804E+01 -7.35868855E-01  7.14634204E+00
  6    6    2      Br   35  --   1.85388676E+02  4.46586804E+01 -7.35868855E-01  7.14634204E+00
  7    7    3      Rb   37  --   2.25925699E+02  3.66717928E+01  2.10640096E+00  8.67637430E+00
  8    8    3      Rb   37  --   2.25925699E+02  3.66717928E+01  2.10640095E+00  8.67637430E+00
  9    9    4      Ag   47  --   1.64554444E+02  4.71830224E+01  3.13330505E-01  1.87333021E+01
  10   10   4      Ag   47  --   1.64554444E+02  4.71830224E+01  3.13330505E-01  1.87333021E+01
  11   11   5      Cs   55  --   2.90051920E+02  5.48815863E+01  2.06160152E+00  8.69519626E+00
  12   12   5      Cs   55  --   2.90051920E+02  5.48815863E+01  2.06160152E+00  8.69519626E+00
------------------------------------------------------------------------------------------------
  Sum                            2.01750097E+03  4.04657025E+02 -5.23886712E-10  1.15999994E+02
```

| Element | Valence | Mean N | Hirshfeld charge (e) | Bader charge (e) |
| --- | --- | --- | --- | --- |
| Cs | 9 | 8.695 | +0.305 | +0.868 |
| Rb | 9 | 8.676 | +0.324 | +0.873 |
| Ag | 19 | 18.733 | +0.267 | +0.533 |
| Br | 7 | 7.146 | -0.146 | -0.594 |
| F | 7 | 7.374 | -0.374 | -0.840 |

The nominal charges are oxidation states that were assumed with the composition, and not calculated, so they need not be this structure's. Against them the mean Bader charges are Cs +0.87 for +1 (87%), Rb +0.87 for +1 (87%), Ag +0.53 for +1 (53%), Br -0.59 for -1 (59%) and F -0.84 for -1 (84%).

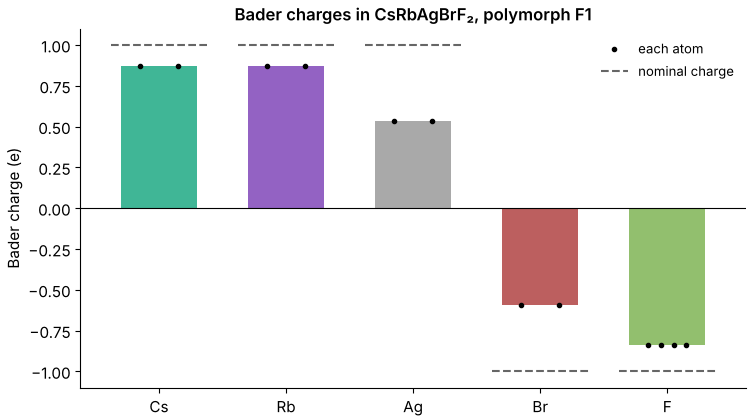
The Bader charge of each atom (dots) and each element's mean (bars), with the assumed nominal charges (dashed).

Neighbours are pairs with no third atom in the sphere that they span, and within 1.2 times either atom's nearest distance, with each distance scaled by the two covalent radii. A contact with under a fifth of the density of the densest one between the same elements is left out, as is one whose line dips twice. Along each pair's straight line the density of all electrons was interpolated, and its least value found. That lies close to the bond critical point of an unbent bond. It is low where closed shells touch, and higher where electrons are shared. Its place divides the distance into two radii.

| Pair | Distance (Å) | In the cell | Least density (e/Å³) | First radius (Å) | Second radius (Å) |
| --- | --- | --- | --- | --- | --- |
| Ag–Br | 2.601 | 4 | 0.370 | 1.25 | 1.35 |
| Ag–F | 2.343 | 4 | 0.303 | 1.24 | 1.10 |
| Rb–F | 2.730 | 4 | 0.130 | 1.47 | 1.26 |
| Rb–F | 2.854 | 8 | 0.102 | 1.51 | 1.34 |
| Cs–F | 3.064 | 8 | 0.092 | 1.72 | 1.35 |
| Cs–Br | 3.618 | 4 | 0.067 | 1.81 | 1.81 |
| Cs–Br | 3.751 | 4 | 0.056 | 1.88 | 1.88 |
| Rb–Ag | 3.429 | 4 | 0.057 | 1.71 | 1.71 |
| Cs–Ag | 4.322 | 2 | 0.026 | 2.12 | 2.20 |
| Cs–Rb | 4.001 | 4 | 0.023 | 2.08 | 1.92 |

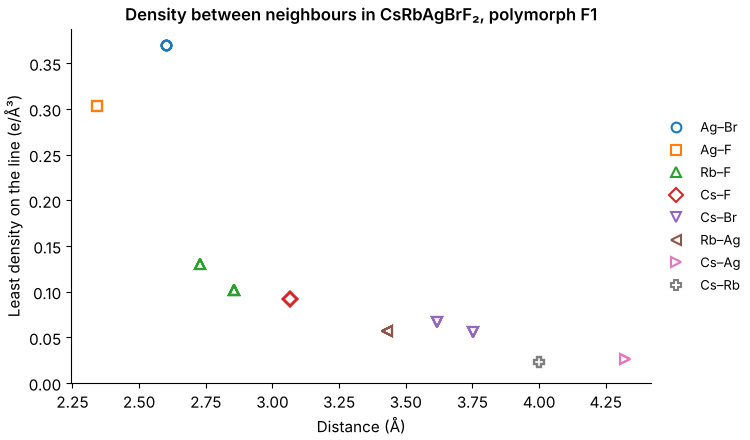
The least electron density on the straight line between each pair of neighbours, against their distance.

This is the density in e/Å³ along the densest contact of each pair of elements, against the share of the way from the first atom to the second.

| Share | Ag–Br, 2.60 Å | Ag–F, 2.34 Å | Rb–F, 2.73 Å | Cs–F, 3.06 Å | Cs–Br, 3.62 Å | Rb–Ag, 3.43 Å | Cs–Ag, 4.32 Å | Cs–Rb, 4.00 Å |
| --- | --- | --- | --- | --- | --- | --- | --- | --- |
| 0.15 | 17.6 | 20.5 | 11.8 | 16.1 | 7.43 | 4.4 | 3.27 | 4.59 |
| 0.20 | 10.2 | 13.1 | 3.66 | 4.16 | 2.17 | 2.12 | 1.27 | 1.59 |
| 0.25 | 4.68 | 7.01 | 2.14 | 1.8 | 1.12 | 1.12 | 0.604 | 0.813 |
| 0.30 | 2.06 | 3.35 | 1.29 | 1.05 | 0.602 | 0.542 | 0.264 | 0.392 |
| 0.35 | 0.969 | 1.6 | 0.735 | 0.621 | 0.305 | 0.25 | 0.111 | 0.179 |
| 0.40 | 0.536 | 0.801 | 0.402 | 0.349 | 0.153 | 0.12 | 0.0498 | 0.0801 |
| 0.45 | 0.388 | 0.45 | 0.225 | 0.195 | 0.0858 | 0.0686 | 0.0293 | 0.0385 |
| 0.50 | 0.379 | 0.319 | 0.146 | 0.118 | 0.0669 | 0.057 | 0.0261 | 0.0241 |
| 0.55 | 0.455 | 0.313 | 0.133 | 0.0919 | 0.082 | 0.0707 | 0.0323 | 0.0247 |
| 0.60 | 0.614 | 0.412 | 0.18 | 0.11 | 0.135 | 0.117 | 0.0478 | 0.0431 |
| 0.65 | 0.865 | 0.656 | 0.311 | 0.186 | 0.245 | 0.226 | 0.0809 | 0.1 |
| 0.70 | 1.23 | 1.17 | 0.604 | 0.369 | 0.453 | 0.507 | 0.162 | 0.251 |
| 0.75 | 1.89 | 2.18 | 1.26 | 0.809 | 0.823 | 1.31 | 0.396 | 0.625 |
| 0.80 | 4.26 | 4.1 | 2.69 | 1.88 | 1.45 | 3.74 | 1.25 | 1.42 |
| 0.85 | 17.4 | 7.43 | 5.63 | 4.38 | 3.56 | 10.3 | 4.71 | 2.89 |

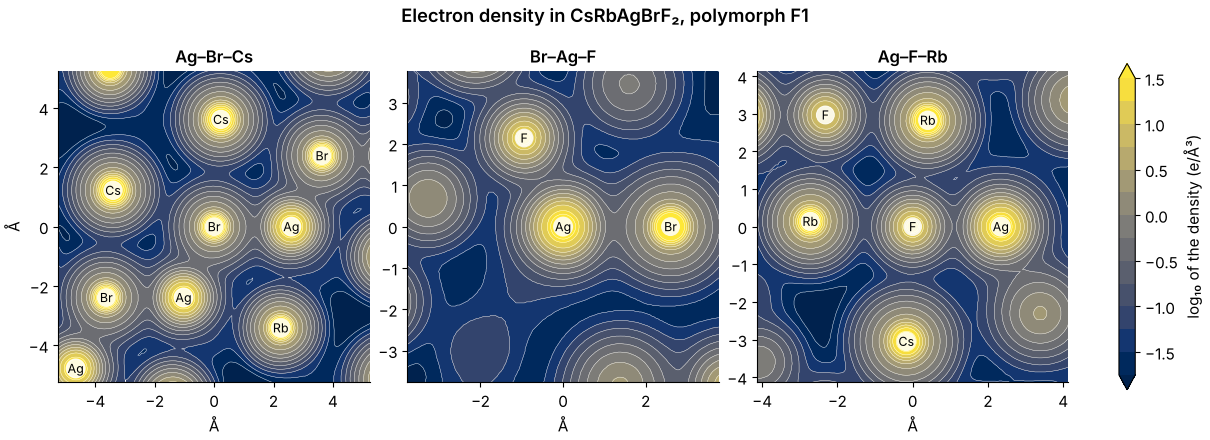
The density of all electrons in planes through Ag–Br–Cs, Br–Ag–F and Ag–F–Rb, with contours a quarter of a decade apart. Atoms within 0.35 Å of a plane are labelled.

The electron localisation function, ELF, is near 1 where electrons pair, 0.5 in a uniform gas, and near 0 between closed shells. It was found from the smooth valence orbitals on a grid of 28×40×64 points, so it is only qualitative near a nucleus, and means nothing inside the cores. These are its values along the same lines.

| Share | Ag–Br | Ag–F | Rb–F | Cs–F | Cs–Br | Rb–Ag | Cs–Ag | Cs–Rb |
| --- | --- | --- | --- | --- | --- | --- | --- | --- |
| 0.25 | 0.58 | 0.62 | 0.89 | 0.89 | 0.91 | 0.88 | 0.87 | 0.90 |
| 0.30 | 0.45 | 0.55 | 0.88 | 0.90 | 0.88 | 0.81 | 0.76 | 0.84 |
| 0.35 | 0.28 | 0.42 | 0.83 | 0.87 | 0.77 | 0.59 | 0.43 | 0.70 |
| 0.40 | 0.16 | 0.26 | 0.64 | 0.77 | 0.43 | 0.20 | 0.07 | 0.36 |
| 0.45 | 0.14 | 0.12 | 0.28 | 0.45 | 0.09 | 0.04 | 0.02 | 0.06 |
| 0.50 | 0.25 | 0.07 | 0.06 | 0.11 | 0.04 | 0.03 | 0.02 | 0.01 |
| 0.55 | 0.52 | 0.10 | 0.04 | 0.04 | 0.12 | 0.05 | 0.03 | 0.01 |
| 0.60 | 0.75 | 0.27 | 0.14 | 0.07 | 0.46 | 0.11 | 0.07 | 0.06 |
| 0.65 | 0.84 | 0.57 | 0.44 | 0.29 | 0.74 | 0.19 | 0.10 | 0.36 |
| 0.70 | 0.86 | 0.77 | 0.69 | 0.60 | 0.84 | 0.29 | 0.15 | 0.71 |
| 0.75 | 0.84 | 0.82 | 0.80 | 0.77 | 0.88 | 0.43 | 0.23 | 0.85 |

| Pair | Mean ELF where the density is least |
| --- | --- |
| Ag–Br | 0.19 |
| Ag–F | 0.08 |
| Rb–F | 0.03 |
| Cs–F | 0.04 |
| Cs–Br | 0.04 |
| Rb–Ag | 0.03 |
| Cs–Ag | 0.01 |
| Cs–Rb | 0.01 |

Its maxima above 0.6 that lie over 0.45 Å from every nucleus mark bonding pairs, lone pairs, or the closed outer shell of an anion or a cation. One this close to a heavy atom can lie inside its core. In a void with almost no density the function is unreliable. Those over 0.5 Å beyond the nearest atom's covalent radius aren't listed. This is the highest beside each site.

| Nearest site | ELF | Fractional position | Distance (Å) | Next nearest | Its distance (Å) |
| --- | --- | --- | --- | --- | --- |
| Cs | 0.91 | 0.000 0.000 0.688 | 0.92 | F | 2.79 |
| Rb | 0.90 | 0.357 0.000 0.484 | 0.76 | F | 2.48 |
| Br | 0.90 | 0.000 0.375 0.969 | 0.85 | Ag | 2.85 |
| F | 0.84 | 0.071 0.300 0.328 | 0.55 | Ag | 2.47 |
| Ag | 0.62 | 0.000 0.025 0.234 | 0.50 | F | 1.89 |

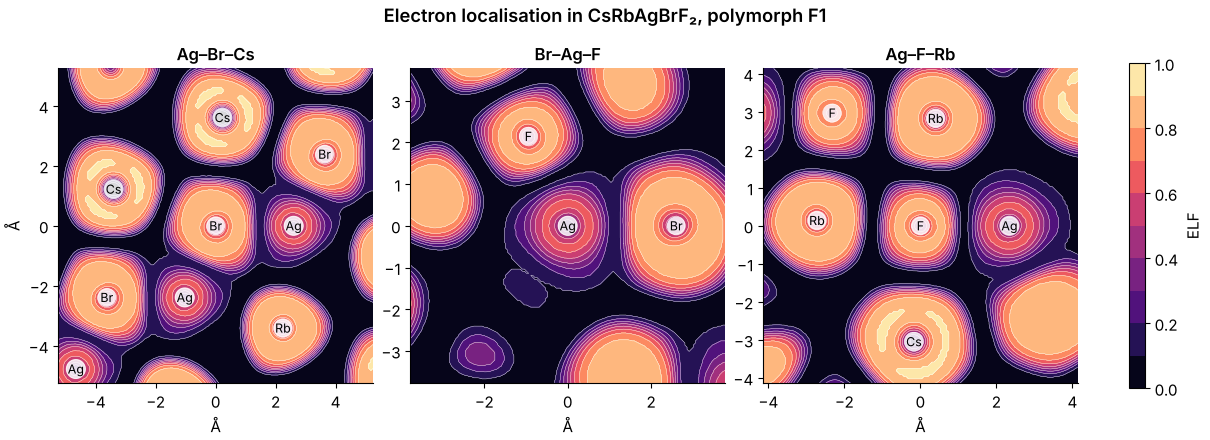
The electron localisation function of the valence electrons in planes through Ag–Br–Cs, Br–Ag–F and Ag–F–Rb. Atoms within 0.35 Å of a plane are labelled, and values inside their cores mean nothing. Any specks or ragged edges where the density is low are numerical noise.

VASP averages an electron's electrostatic energy in the smooth density over a small sphere round each nucleus. Between atoms of one element, a lower energy tends to bind the core electrons more tightly. It isn't a core level, which also feels exchange and correlation, and the true shape of the atom's own shells inside its sphere. So calculated core levels can split by more or less. These are VASP's values in eV, with the atoms in order of atomic number.

```
 average (electrostatic) potential at core
       1-118.8065       2-118.8065       3-118.8065       4-118.8065       5 -68.0581
       6 -68.0581       7 -58.1006       8 -58.1006       9 -95.9799      10 -95.9799
      11 -75.6732      12 -75.6732
```

| Site | Energy at the core (eV) | Below the element's mean (eV) | Madelung potential of the Bader charges (V) | Of the nominal charges (V) |
| --- | --- | --- | --- | --- |
| Cs | -75.673 | 0.00 | -6.43 | -7.60 |
| Rb | -58.101 | 0.00 | -7.76 | -8.51 |
| Ag | -95.980 | 0.00 | -5.80 | -9.70 |
| Br | -68.058 | 0.00 | +4.56 | +7.38 |
| F | -118.806 | 0.00 | +7.40 | +9.39 |

The Madelung potentials are Ewald sums over point charges at the other nuclei. A higher one binds electrons more tightly, but it leaves out the atom's own charge and the shapes of its neighbours, so it need not follow small shifts. Their energy, E = ½ Σ qV, is -2.55 eV per atom with the Bader charges and -4.33 with the nominal ones.
